# Growing a film: the amorphous limit and substrates: Na4Li4In5Cu5P6, polymorph S4

The nominal charges in Na4Li4In5Cu5P6 are Na +1, Li +1, In +1, Cu +1 and P -3.

Five copies of S1, of 96 atoms each, were melted in the learned potential at 2000 K, which is superheated and no melting point, and held there for 8 ps. Each liquid was relaxed as it stood, and also cooled from 1500 to 400 K at 34.4 K/ps and then relaxed.

To melt it, the crystal was expanded and heated in steps. The slowest element's mean square displacement in each step, as the median of the five, and then in each held liquid over its second half:
```
1200 K  0.83 Å²
1600 K  2.65 Å²
2000 K  11.20 Å²
in the liquids: 18.9 16.8 16.4 23.2 21.0 Å²
```

Energies in meV/atom at 0 K. Strongest Bragg peak (S1 has 1.00; above 0.5 not counted as a glass). Share of the nominal anions bonded to another one.
```
melt  quench   E - E(S1)  V/V(S1)  Bragg peak  paired anions
   1  at once     +148.0     1.09        0.09           0.38
   2  at once     +144.7     1.08        0.09           0.21
   3  at once     +134.1     1.07        0.10           0.17
   4  at once     +140.0     1.11        0.09           0.25
   5  at once     +144.0     1.07        0.09           0.29
   1  cooled      +100.8     1.07        0.09           0.08
   2  cooled      +111.9     1.07        0.08           0.21
   3  cooled      +107.3     1.05        0.09           0.17
   4  cooled       +96.8     1.06        0.09           0.17
   5  cooled      +118.4     1.04        0.09           0.33
at once: 5 glasses, lowest +134.1, mean +142.2, standard deviation 5.3
cooled: 5 glasses, lowest +96.8, mean +107.0, standard deviation 8.6
```

The samples are small and were cooled in picoseconds, so a real amorphous film would lie lower, and the limit is an upper bound. The standard deviation is between melts, and leaves out the error of the potential. Only lattices were compared, with nothing calculated of the interface or of reactions at it. Matches in large cells often arise by chance. The glasses have more bonds between anions than the crystal, so they aren't quite the same compound in another arrangement.

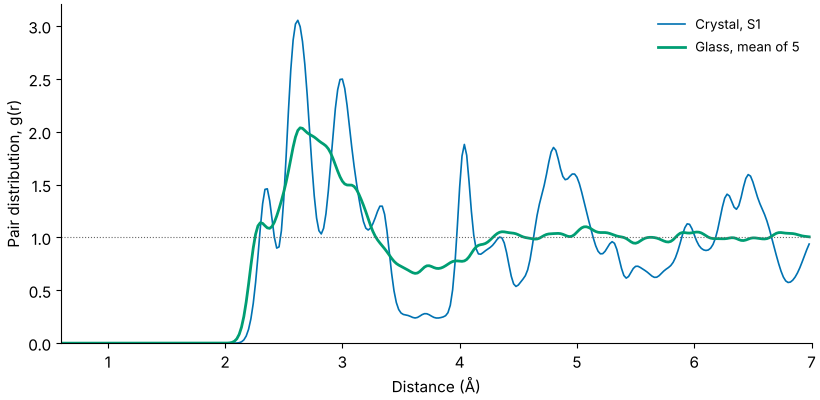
The pair distribution of all atoms in S1 and in the cooled glasses, broadened by 0.05 Å.

Each close polymorph's matches follow. Planes are indexed in the conventional cell on the first line, and a positive strain stretches the film.

```
S4: P1, a b c 4.046 14.422 15.103, angles 90.2 90.1 90.6, from DFT
substrate  face        film plane  cells, film:substrate  area (Å²)  film's strains (%)
InP        (1 1 1)     (0 0 1)                       1:4       60.0  +2.95 -0.10
Ge         (1 1 1)     (0 1 1)                       1:6       83.1  -0.55 -1.31
GaAs       (1 1 1)     (0 1 1)                       1:6       82.9  -0.64 -1.39
AlN        (0 0 0 1)   (0 0 1)                      2:14      116.6  +1.48 -1.53
Al2O3      (0 0 0 1)   (0 0 1)                       2:6      117.2  +1.73 -1.28
SiC        (0 0 0 1)   (0 0 1)                      2:14      114.6  +0.58 -2.40
substrates that match: 7 of 29, the first 6 shown
```

```
F1: Pm, a b c 14.294 4.014 15.028, angles 90.0 91.0 90.0, from DFT, at this ordering's positions with shared sites taken as one
substrate  face        film plane  cells, film:substrate  area (Å²)  film's strains (%)
Ge         (1 1 1)     (1 0 1)                       1:6       83.1  -0.39 -0.67
GaAs       (1 1 1)     (1 0 1)                       1:6       82.9  -0.47 -0.75
SiC        (0 0 0 1)   (0 0 1)                      2:14      114.6  +1.31 -1.45
KTaO3      (1 1 0)     (0 0 1)                       2:5      112.1  -0.79 -1.51
AlN        (0 0 0 1)   (0 0 1)                      2:14      116.6  +2.22 -0.57
Al2O3      (0 0 0 1)   (0 0 1)                       2:6      117.2  +2.48 -0.32
substrates that match: 7 of 29, the first 6 shown
```

```
S17: Pm, a b c 14.601 3.965 15.513, angles 90.0 95.5 90.0, from DFT
substrate  face        film plane  cells, film:substrate  area (Å²)  film's strains (%)
NaCl       (0 0 1)     (1 0 0)                       1:4       61.6  +1.21 -1.01
SrTiO3     (0 0 1)     (1 0 0)                       1:4       60.7  +0.48 -1.73
LiF        (0 0 1)     (1 0 0)                       1:8       63.3  +2.55 +0.29
KTaO3      (0 0 1)     (1 0 0)                       1:4       63.4  +2.67 +0.41
Ge         (0 0 1)     (1 0 -1)                      1:5       79.9  +0.82 -1.37
GaAs       (0 0 1)     (1 0 -1)                      1:5       79.8  +0.74 -1.45
substrates that match: 7 of 29, the first 6 shown
```

```
S25: Pm, a b c 14.514 3.954 15.654, angles 90.0 92.1 90.0, from DFT
substrate  face        film plane  cells, film:substrate  area (Å²)  film's strains (%)
GaP        (0 0 1)     (1 0 0)                       1:4       59.2  -1.72 -2.74
Si         (0 0 1)     (1 0 0)                       1:4       59.1  -1.81 -2.82
NaCl       (0 0 1)     (1 0 0)                       1:4       61.6  +0.30 -0.74
SrTiO3     (0 0 1)     (1 0 0)                       1:4       60.7  -0.42 -1.45
LiF        (0 0 1)     (1 0 0)                       1:8       63.3  +1.63 +0.57
KTaO3      (0 0 1)     (1 0 0)                       1:4       63.4  +1.75 +0.70
substrates that match: 10 of 29, the first 6 shown
```

```
S23: Pm, a b c 14.460 3.990 15.363, angles 90.0 92.0 90.0, from DFT
substrate  face        film plane  cells, film:substrate  area (Å²)  film's strains (%)
NaCl       (0 0 1)     (1 0 0)                       1:4       61.6  +2.20 -1.63
SrTiO3     (0 0 1)     (1 0 0)                       1:4       60.7  +1.46 -2.34
GaAs       (1 1 1)     (1 0 -1)                      1:6       82.9  +0.19 +0.11
Ge         (1 1 1)     (1 0 -1)                      1:6       83.1  +0.27 +0.19
SiC        (0 0 0 1)   (0 0 1)                      2:14      114.6  +1.91 -2.58
KTaO3      (1 1 0)     (0 0 1)                       2:5      112.1  -0.21 -2.64
substrates that match: 7 of 29, the first 6 shown
```

```
S19: Pm, a b c 14.567 3.977 15.192, angles 90.0 91.9 90.0, from DFT
substrate  face        film plane  cells, film:substrate  area (Å²)  film's strains (%)
SrTiO3     (0 0 1)     (1 0 0)                       1:4       60.7  +2.61 -2.00
GaAs       (1 1 1)     (1 0 -1)                      1:6       82.9  +0.45 +0.34
Ge         (1 1 1)     (1 0 -1)                      1:6       83.1  +0.54 +0.43
NdGaO3     (1 0 1)     (1 0 0)                       2:2      119.2  +1.52 -2.80
substrates that match: 4 of 29
```

```
F1-8: Pm, a b c 14.334 4.008 15.210, angles 90.0 91.8 90.0, from DFT
substrate  face        film plane  cells, film:substrate  area (Å²)  film's strains (%)
SrTiO3     (0 0 1)     (1 0 0)                       1:4       60.7  +2.49 -2.76
GaAs       (1 1 1)     (1 0 -1)                      1:6       82.9  +0.89 -0.32
Ge         (1 1 1)     (1 0 -1)                      1:6       83.1  +0.98 -0.24
SiC        (0 0 0 1)   (0 0 1)                      2:14      114.6  +1.47 -1.73
KTaO3      (1 1 0)     (0 0 1)                       2:5      112.1  -0.64 -1.79
AlN        (0 0 0 1)   (0 0 1)                      2:14      116.6  +2.38 -0.85
substrates that match: 8 of 29, the first 6 shown
```

```
S21: Pm, a b c 14.058 3.990 15.393, angles 90.0 92.0 90.0, from DFT
substrate  face        film plane  cells, film:substrate  area (Å²)  film's strains (%)
Ge         (1 1 1)     (0 0 1)                       1:4       55.4  +0.21 -1.48
GaAs       (1 1 1)     (0 0 1)                       1:4       55.3  +0.12 -1.56
NaCl       (0 0 1)     (1 0 0)                       1:4       61.6  +2.00 -1.62
SrTiO3     (0 0 1)     (1 0 0)                       1:4       60.7  +1.26 -2.33
KTaO3      (0 0 1)     (1 0 -1)                      1:5       79.3  -0.20 -2.78
LiF        (0 0 1)     (1 0 -1)                     1:10       79.1  -0.32 -2.90
substrates that match: 9 of 29, the first 6 shown
```

```
S16: Pm, a b c 14.276 4.012 15.487, angles 90.0 91.6 90.0, from DFT
substrate  face        film plane  cells, film:substrate  area (Å²)  film's strains (%)
Ge         (1 1 1)     (0 0 1)                       1:4       55.4  -0.34 -2.99
NaCl       (0 0 1)     (1 0 0)                       1:4       61.6  +1.38 -2.16
LiF        (0 0 1)     (1 0 0)                       1:8       63.3  +2.72 -0.87
KTaO3      (0 0 1)     (1 0 0)                       1:4       63.4  +2.84 -0.75
SrTiO3     (0 0 1)     (1 0 0)                       1:4       60.7  +0.65 -2.86
GaAs       (1 1 1)     (1 0 -1)                      1:6       82.9  -0.04 -0.43
substrates that match: 9 of 29, the first 6 shown
```

```
S34: Pm, a b c 14.395 3.990 15.329, angles 90.0 90.9 90.0, from DFT
substrate  face        film plane  cells, film:substrate  area (Å²)  film's strains (%)
SrTiO3     (0 0 1)     (1 0 0)                       1:4       60.7  +1.69 -2.32
NaCl       (0 0 1)     (1 0 0)                       1:4       61.6  +2.43 -1.62
Ge         (1 1 1)     (1 0 -1)                      1:6       83.1  +0.21 -0.41
GaAs       (1 1 1)     (1 0 -1)                      1:6       82.9  +0.13 -0.49
SiC        (0 0 0 1)   (0 0 1)                      2:14      114.6  +1.92 -2.14
KTaO3      (1 1 0)     (0 0 1)                       2:5      112.1  -0.20 -2.20
substrates that match: 7 of 29, the first 6 shown
```

Those substrates' conventional cells, in Å, as relaxed in r²SCAN+rVV10:
```
InP      F-43m     5.887 5.887 5.887
Ge       Fd-3m     5.654 5.654 5.654
GaAs     F-43m     5.649 5.649 5.649
AlN      P6_3mc    3.101 3.101 4.969
Al2O3    R-3c      4.750 4.750 12.962
SiC      P6_3mc    3.074 3.074 10.063
KTaO3    Pm-3m     3.982 3.982 3.982
NaCl     Fm-3m     5.551 5.551 5.551
SrTiO3   Pm-3m     3.897 3.897 3.897
LiF      Fm-3m     3.977 3.977 3.977
GaP      F-43m     5.439 5.439 5.439
Si       Fd-3m     5.434 5.434 5.434
NdGaO3   Pnma      5.504 7.711 5.429
```
